# Powder patterns and thermal motion: NaB4SbF16, polymorph S81

DFT here is VASP in r²SCAN+rVV10.

The nominal charges in NaB4SbF16 are Na +1, B +3, Sb +3 and F -1.

The phonons here are calculated in the learned interatomic potential that was used for the structure search.

A powder pattern is how a laboratory would recognise the phase. The lines' places follow from the cell by Bragg's law, λ = 2d sin θ, and their strengths from the structure factor F = Σ f·exp(−2π² g·U·g)·exp(2πi g·r), summed over the atoms. Here g is the reciprocal vector of length 1/d, r an atom's place, U its tensor of mean square displacements, and f its scattering strength. For X-rays f starts at the atomic number and falls with sin θ/λ, and for neutrons it's a fixed length, which doesn't grow with the atomic number. Both come from standard tables for neutral, natural atoms. The wavelength is set to λ = 1.5406 Å (copper Kα₁) throughout.

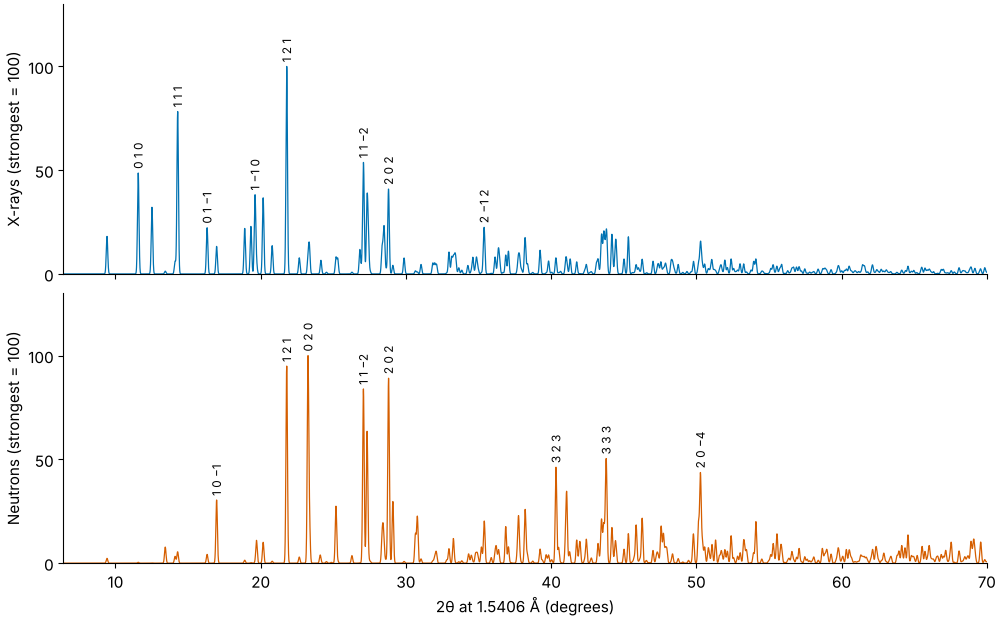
The calculated powder pattern of S81, for X-rays (top) and neutrons (bottom). Lines are given a full width of 0.12°, and some strong peaks are labelled, in the conventional cell of S81, by the reflection that adds the most at their top.

## Polymorph S81

DFT's static cell, in P-1, has a = 7.582, b = 8.163 and c = 9.805 Å, with α = 73.3°, β = 75.2° and γ = 68.5°. The thermal strain comes from the learned potential's phonons in twelve strained cells. To first order it is the elastic compliance times Σ E·γ/V, where E is a mode's energy with its zero-point part, γ its Grüneisen tensor and V the volume. At 300 K that gives 1.64%, 2.48% and 0.90% along a, b and c. The cell then has a = 7.706, b = 8.365 and c = 9.893 Å, with α = 74.4°, β = 75.2° and γ = 68.7°, which is 5.7% larger in volume. The fractional coordinates are left as DFT's.

### Thermal motion

An atom of mass m has U = Σ E·e·e*/(m·ω²), averaged over the mesh's wave vectors and summed over the branches, where E is a mode's energy with its zero-point part and e the atom's part of its eigenvector. These come from the learned potential's harmonic phonons, on a mesh of 8×8×6. A finite mesh misses a little of the longest waves' motion. At 300 K the distinct sites have the following, in Å², with B = 8π²U for the mean.

| Element and Wyckoff letter | x | y | z | Least U | Middle | Greatest | Mean U | B |
| --- | --- | --- | --- | --- | --- | --- | --- | --- |
| B i | 0.1441 | 0.7676 | 0.6510 | 0.0174 | 0.0198 | 0.0287 | 0.0220 | 1.74 |
| B i | 0.2530 | 0.2064 | 0.9489 | 0.0150 | 0.0169 | 0.0322 | 0.0214 | 1.69 |
| B i | 0.4009 | 0.7048 | 0.8479 | 0.0143 | 0.0165 | 0.0331 | 0.0213 | 1.68 |
| B i | 0.7442 | 0.7237 | 0.4966 | 0.0132 | 0.0185 | 0.0321 | 0.0213 | 1.68 |
| F i | 0.1550 | 0.3578 | 0.0038 | 0.0187 | 0.0500 | 0.0656 | 0.0448 | 3.54 |
| F i | 0.2927 | 0.0507 | 0.0487 | 0.0166 | 0.0341 | 0.0419 | 0.0308 | 2.44 |
| F i | 0.2348 | 0.7191 | 0.9555 | 0.0139 | 0.0262 | 0.0560 | 0.0320 | 2.53 |
| F i | 0.1521 | 0.5933 | 0.7046 | 0.0241 | 0.0516 | 0.0638 | 0.0465 | 3.67 |
| F i | 0.3372 | 0.7752 | 0.7087 | 0.0170 | 0.0201 | 0.0610 | 0.0327 | 2.58 |
| F i | 0.9996 | 0.8903 | 0.7145 | 0.0201 | 0.0371 | 0.0897 | 0.0490 | 3.87 |
| F i | 0.1984 | 0.8143 | 0.5077 | 0.0156 | 0.0342 | 0.0702 | 0.0400 | 3.16 |
| F i | 0.2156 | 0.7707 | 0.2287 | 0.0164 | 0.0255 | 0.0295 | 0.0238 | 1.88 |
| F i | 0.6011 | 0.8270 | 0.4198 | 0.0185 | 0.0416 | 0.0757 | 0.0453 | 3.57 |
| F i | 0.6009 | 0.7728 | 0.1605 | 0.0167 | 0.0317 | 0.0452 | 0.0312 | 2.47 |
| F i | 0.9008 | 0.8111 | 0.1264 | 0.0155 | 0.0315 | 0.0574 | 0.0348 | 2.75 |
| F i | 0.5090 | 0.5236 | 0.8564 | 0.0191 | 0.0291 | 0.0692 | 0.0391 | 3.09 |
| F i | 0.9270 | 0.6656 | 0.3975 | 0.0119 | 0.0425 | 0.0520 | 0.0355 | 2.80 |
| F i | 0.7775 | 0.8130 | 0.5827 | 0.0201 | 0.0455 | 0.0836 | 0.0497 | 3.93 |
| F i | 0.7131 | 0.5623 | 0.5821 | 0.0187 | 0.0400 | 0.0588 | 0.0392 | 3.09 |
| F i | 0.4947 | 0.1953 | 0.1448 | 0.0224 | 0.0465 | 0.0848 | 0.0512 | 4.05 |
| Na i | 0.3421 | 0.9564 | 0.2861 | 0.0186 | 0.0234 | 0.0323 | 0.0248 | 1.95 |
| Sb i | 0.8707 | 0.4049 | 0.7978 | 0.0140 | 0.0159 | 0.0232 | 0.0177 | 1.40 |

| T (K) | Mean U of B | Mean U of F | Mean U of Na | Mean U of Sb |
| --- | --- | --- | --- | --- |
| 0 | 0.0040 | 0.0061 | 0.0054 | 0.0019 |
| 100 | 0.0085 | 0.0144 | 0.0097 | 0.0062 |
| 200 | 0.0149 | 0.0266 | 0.0170 | 0.0119 |
| 300 | 0.0215 | 0.0391 | 0.0248 | 0.0177 |
| 400 | 0.0282 | 0.0518 | 0.0327 | 0.0235 |
| 600 | 0.0416 | 0.0772 | 0.0486 | 0.0352 |
| 900 | 0.0620 | 0.1156 | 0.0727 | 0.0528 |

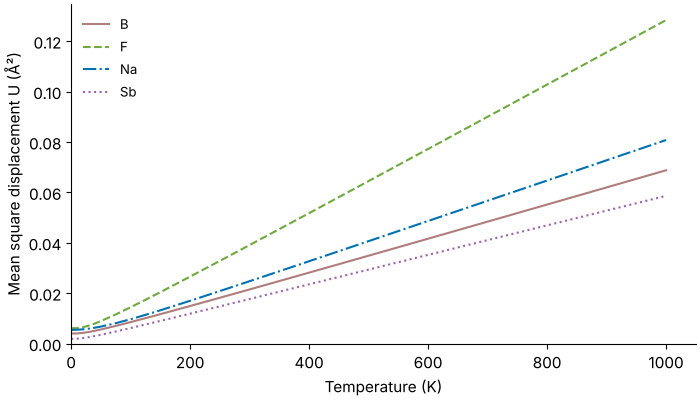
The harmonic mean square displacement along one direction in S81, averaged over directions and over each element's atoms. What remains at 0 K is zero-point motion.

### The strongest X-ray line, worked through

For 1 2 1, d = 4.0748 Å, so 2θ = 21.79° and sin θ/λ = 0.1227 per Å. Each element's sum is over its atoms in the calculated cell of 44, and holds their phases and thermal factors.

| Element | f (electrons) | Sum, real part | Imaginary part |
| --- | --- | --- | --- |
| B | 3.72 | −4.160 | 0.372 |
| F | 7.99 | −5.394 | 0.481 |
| Na | 9.41 | −1.859 | 0.169 |
| Sb | 45.81 | −1.934 | 0.172 |

Adding f times each sum gives |F| = 165.3 electrons. The line's strength is |F|² times the number of equivalent reflections, 2, times the Lorentz and polarisation factor (1 + cos²2θ)/(sin²θ·cos θ) = 53.1. Neutrons have the same form without the factor 1 + cos²2θ.

### Lines

From 2θ = 3.1° to 70°, 332 distinct reflections reach 1% of the strongest for X-rays or for neutrons. These are the 150 strongest. Reflections that overlap are listed apart.

| h k l | d (Å) | 2θ (°) | Equivalents | X-ray F (electrons) | X-ray strength (strongest = 100) | Neutron F (fm) | Neutron strength (strongest = 100) |
| --- | --- | --- | --- | --- | --- | --- | --- |
| 0 0 1 | 9.3824 | 9.42 | 2 | 30.3 | 18.6 | 4.9 | 2.4 |
| 0 1 0 | 7.6427 | 11.57 | 2 | 61.1 | 50.0 | 2.5 | 0.4 |
| 1 0 0 | 7.0670 | 12.52 | 2 | 53.8 | 33.0 | 1.3 | 0.1 |
| 0 1 1 | 6.5877 | 13.43 | 2 | 11.8 | 1.4 | 12.9 | 7.9 |
| 1 1 0 | 6.2735 | 14.11 | 2 | 26.3 | 6.2 | 8.8 | 3.3 |
| 1 1 1 | 6.1973 | 14.28 | 2 | 78.1 | 53.2 | 10.6 | 4.8 |
| 1 0 1 | 6.1912 | 14.29 | 2 | 56.6 | 27.9 | 4.5 | 0.9 |
| 0 1 −1 | 5.4299 | 16.31 | 2 | 58.7 | 22.9 | 11.5 | 4.3 |
| 1 0 −1 | 5.2216 | 16.97 | 2 | 47.1 | 13.6 | 32.2 | 31.2 |
| 0 0 2 | 4.6912 | 18.90 | 2 | 67.7 | 22.5 | 7.7 | 1.5 |
| 1 1 −1 | 4.5883 | 19.33 | 2 | 70.8 | 23.5 | 3.4 | 0.3 |
| 1 −1 0 | 4.5232 | 19.61 | 2 | 92.0 | 38.6 | 3.5 | 0.3 |
| 1 1 2 | 4.4999 | 19.71 | 2 | 33.7 | 5.1 | 22.3 | 11.2 |
| 0 1 2 | 4.3987 | 20.17 | 2 | 93.7 | 37.7 | 21.9 | 10.3 |
| 1 0 2 | 4.2689 | 20.79 | 2 | 58.9 | 14.0 | 6.9 | 1.0 |
| 1 2 1 | 4.0748 | 21.79 | 2 | 165.3 | 100.0 | 70.3 | 91.6 |
| 1 2 0 | 3.9213 | 22.66 | 2 | 48.6 | 8.0 | 13.3 | 3.0 |
| 0 2 0 | 3.8213 | 23.26 | 2 | 48.9 | 7.6 | 78.3 | 100.0 |
| 0 2 1 | 3.8079 | 23.34 | 2 | 52.4 | 8.7 | 4.7 | 0.4 |
| 2 1 1 | 3.8048 | 23.36 | 2 | 41.3 | 5.4 | 33.9 | 18.6 |
| 2 1 0 | 3.6825 | 24.15 | 2 | 47.9 | 6.8 | 5.8 | 0.5 |
| 2 0 0 | 3.5335 | 25.18 | 2 | 54.4 | 8.0 | 44.8 | 28.1 |
| 2 0 1 | 3.5166 | 25.31 | 2 | 52.7 | 7.4 | 8.7 | 1.0 |
| 0 2 −1 | 3.3202 | 26.83 | 2 | 71.2 | 12.0 | 3.9 | 0.2 |
| 0 2 2 | 3.2939 | 27.05 | 2 | 70.7 | 11.6 | 2.9 | 0.1 |
| 1 1 −2 | 3.2914 | 27.07 | 2 | 111.1 | 28.7 | 78.9 | 75.9 |
| 1 2 −1 | 3.2869 | 27.11 | 2 | 93.1 | 20.1 | 32.7 | 13.0 |
| −1 1 2 | 3.2611 | 27.33 | 2 | 123.4 | 34.6 | 73.3 | 64.4 |
| 1 −1 2 | 3.2512 | 27.41 | 2 | 88.5 | 17.7 | 16.2 | 3.1 |
| 2 1 −1 | 3.1446 | 28.36 | 2 | 75.0 | 11.8 | 31.1 | 10.8 |
| 2 2 0 | 3.1367 | 28.43 | 2 | 45.7 | 4.4 | 34.3 | 13.1 |
| 2 0 −1 | 3.1305 | 28.49 | 2 | 82.0 | 14.0 | 19.4 | 4.2 |
| 0 0 3 | 3.1275 | 28.52 | 2 | 63.3 | 8.3 | 12.6 | 1.8 |
| 2 2 2 | 3.0987 | 28.79 | 2 | 102.7 | 21.5 | 59.0 | 37.8 |
| 2 0 2 | 3.0956 | 28.82 | 2 | 104.7 | 22.3 | 72.8 | 57.4 |
| 1 0 3 | 3.0660 | 29.10 | 2 | 46.4 | 4.3 | 53.6 | 30.5 |
| 1 −2 0 | 2.9884 | 29.87 | 2 | 64.8 | 7.9 | 9.1 | 0.8 |
| −1 2 1 | 2.9142 | 30.65 | 2 | 29.2 | 1.5 | 38.1 | 14.0 |
| 1 2 3 | 2.9017 | 30.79 | 2 | 24.0 | 1.0 | 48.9 | 22.8 |
| 2 −1 0 | 2.8786 | 31.04 | 2 | 52.1 | 4.7 | 14.9 | 2.1 |
| 2 −1 1 | 2.8073 | 31.85 | 2 | 56.6 | 5.3 | 11.0 | 1.1 |
| 2 1 3 | 2.7961 | 31.98 | 2 | 55.8 | 5.1 | 17.9 | 2.9 |
| 0 2 −2 | 2.7149 | 32.97 | 2 | 7.8 | 0.1 | 26.8 | 6.0 |
| 0 1 −3 | 2.7149 | 32.97 | 2 | 84.0 | 10.7 | 11.5 | 1.1 |
| −2 1 1 | 2.6998 | 33.16 | 2 | 73.1 | 8.0 | 0.8 | 0.0 |
| 0 2 3 | 2.6910 | 33.27 | 2 | 52.6 | 4.1 | 31.2 | 8.0 |
| 1 3 0 | 2.6832 | 33.37 | 2 | 69.2 | 7.1 | 6.3 | 0.3 |
| 2 2 3 | 2.6776 | 33.44 | 2 | 62.0 | 5.7 | 1.9 | 0.0 |
| 2 0 −2 | 2.6108 | 34.32 | 2 | 17.8 | 0.4 | 23.9 | 4.5 |
| 0 3 1 | 2.5895 | 34.61 | 2 | 77.0 | 8.1 | 9.1 | 0.6 |
| 2 1 −2 | 2.5714 | 34.86 | 2 | 71.8 | 7.0 | 7.3 | 0.4 |
| 0 3 0 | 2.5476 | 35.20 | 2 | 20.7 | 0.6 | 32.6 | 7.9 |
| 2 3 2 | 2.5367 | 35.36 | 2 | 90.8 | 10.8 | 25.9 | 5.0 |
| 2 −1 2 | 2.5333 | 35.40 | 2 | 107.2 | 15.0 | 48.6 | 17.4 |
| 3 1 0 | 2.4836 | 36.14 | 2 | 81.5 | 8.3 | 25.1 | 4.5 |
| 3 2 1 | 2.4778 | 36.23 | 2 | 20.6 | 0.5 | 32.3 | 7.4 |
| 1 1 4 | 2.4675 | 36.38 | 2 | 86.2 | 9.1 | 30.5 | 6.5 |
| 3 1 2 | 2.4624 | 36.46 | 2 | 62.6 | 4.8 | 6.5 | 0.3 |
| 1 −2 2 | 2.4356 | 36.87 | 2 | 88.6 | 9.4 | 51.4 | 18.1 |
| 3 2 2 | 2.4239 | 37.06 | 2 | 97.7 | 11.3 | 34.5 | 8.1 |
| 3 0 1 | 2.3858 | 37.67 | 2 | 35.5 | 1.4 | 26.3 | 4.6 |
| −2 1 2 | 2.3808 | 37.75 | 2 | 56.7 | 3.6 | 56.5 | 20.9 |
| 0 1 4 | 2.3761 | 37.83 | 2 | 79.2 | 7.1 | 23.3 | 3.5 |
| 3 0 0 | 2.3557 | 38.17 | 2 | 68.4 | 5.2 | 25.6 | 4.2 |
| 1 0 4 | 2.3531 | 38.22 | 2 | 113.1 | 14.1 | 60.5 | 23.4 |
| 2 2 −2 | 2.2942 | 39.24 | 2 | 106.3 | 11.7 | 33.7 | 6.9 |
| 2 −2 0 | 2.2616 | 39.83 | 2 | 78.8 | 6.2 | 25.4 | 3.8 |
| 3 2 3 | 2.2347 | 40.33 | 2 | 88.3 | 7.6 | 71.6 | 29.8 |
| 3 1 3 | 2.2338 | 40.34 | 2 | 19.8 | 0.4 | 55.9 | 18.2 |
| 2 3 −1 | 2.2248 | 40.51 | 2 | 24.4 | 0.6 | 36.5 | 7.7 |
| −2 2 1 | 2.2002 | 40.99 | 2 | 6.1 | 0.0 | 39.4 | 8.8 |
| 0 2 4 | 2.1993 | 41.00 | 2 | 78.8 | 5.8 | 10.3 | 0.6 |
| 2 −2 1 | 2.1971 | 41.05 | 2 | 41.4 | 1.6 | 34.6 | 6.8 |
| 0 3 3 | 2.1959 | 41.07 | 2 | 4.6 | 0.0 | 28.6 | 4.6 |
| 3 0 −1 | 2.1956 | 41.08 | 2 | 40.0 | 1.5 | 58.5 | 19.3 |
| 1 −3 0 | 2.1858 | 41.27 | 2 | 0.7 | 0.0 | 30.8 | 5.3 |
| 3 3 2 | 2.1836 | 41.31 | 2 | 76.9 | 5.5 | 8.0 | 0.4 |
| 2 0 −3 | 2.1612 | 41.76 | 2 | 81.4 | 6.0 | 45.7 | 11.4 |
| 3 2 −1 | 2.1497 | 42.00 | 2 | 7.5 | 0.1 | 39.3 | 8.4 |
| 0 1 −4 | 2.1290 | 42.42 | 2 | 72.5 | 4.6 | 46.9 | 11.7 |
| 1 3 −2 | 2.0963 | 43.12 | 2 | 76.9 | 5.0 | 4.1 | 0.1 |
| 3 3 0 | 2.0912 | 43.23 | 2 | 91.5 | 7.0 | 43.4 | 9.7 |
| 1 −2 3 | 2.0808 | 43.45 | 2 | 92.6 | 7.1 | 43.8 | 9.8 |
| 1 −1 4 | 2.0797 | 43.48 | 2 | 110.5 | 10.1 | 47.6 | 11.5 |
| 3 −1 0 | 2.0738 | 43.61 | 2 | 92.9 | 7.1 | 46.3 | 10.9 |
| −1 3 2 | 2.0730 | 43.63 | 2 | 113.0 | 10.5 | 33.0 | 5.5 |
| 3 −1 1 | 2.0697 | 43.70 | 2 | 103.3 | 8.7 | 39.7 | 8.0 |
| 1 3 4 | 2.0662 | 43.78 | 2 | 90.3 | 6.6 | 59.5 | 17.8 |
| 3 3 3 | 2.0658 | 43.79 | 2 | 66.3 | 3.6 | 67.0 | 22.6 |
| 3 0 3 | 2.0637 | 43.83 | 2 | 132.0 | 14.1 | 53.7 | 14.5 |
| −2 1 3 | 2.0482 | 44.18 | 2 | 139.7 | 15.6 | 57.3 | 16.3 |
| 2 4 2 | 2.0374 | 44.43 | 2 | 116.6 | 10.7 | 42.3 | 8.8 |
| 2 −2 2 | 2.0348 | 44.49 | 2 | 107.4 | 9.0 | 22.8 | 2.5 |
| 1 4 0 | 2.0121 | 45.02 | 2 | 98.5 | 7.4 | 37.9 | 6.9 |
| 1 1 −4 | 1.9996 | 45.31 | 2 | 119.3 | 10.7 | 49.7 | 11.7 |
| 3 1 −2 | 1.9992 | 45.33 | 2 | 101.6 | 7.8 | 24.9 | 2.9 |
| 1 1 5 | 1.9774 | 45.85 | 2 | 79.0 | 4.6 | 63.7 | 18.8 |
| 2 4 0 | 1.9606 | 46.27 | 2 | 100.8 | 7.3 | 69.7 | 22.2 |
| 1 4 3 | 1.9313 | 47.01 | 2 | 72.3 | 3.6 | 33.6 | 5.0 |
| 0 1 5 | 1.9107 | 47.55 | 2 | 90.0 | 5.5 | 20.5 | 1.8 |
| 4 2 1 | 1.9094 | 47.58 | 2 | 16.4 | 0.2 | 55.2 | 13.3 |
| 0 4 2 | 1.9039 | 47.73 | 2 | 43.2 | 1.2 | 56.1 | 13.7 |
| −1 3 3 | 1.8949 | 47.97 | 2 | 16.6 | 0.2 | 36.1 | 5.6 |
| 3 3 4 | 1.8843 | 48.26 | 2 | 81.9 | 4.4 | 11.7 | 0.6 |
| 4 1 2 | 1.8806 | 48.36 | 2 | 88.6 | 5.1 | 32.5 | 4.5 |
| 3 4 1 | 1.8665 | 48.75 | 2 | 85.9 | 4.7 | 23.2 | 2.2 |
| −3 1 2 | 1.8292 | 49.81 | 2 | 86.5 | 4.5 | 47.5 | 9.1 |
| 3 4 3 | 1.8177 | 50.15 | 2 | 90.2 | 4.9 | 68.8 | 18.9 |
| 2 4 −1 | 1.8142 | 50.25 | 2 | 15.8 | 0.1 | 35.9 | 5.1 |
| 2 0 −4 | 1.8131 | 50.28 | 2 | 140.9 | 11.8 | 97.1 | 37.5 |
| 0 3 −3 | 1.8100 | 50.38 | 2 | 77.1 | 3.5 | 39.9 | 6.3 |
| 1 3 −3 | 1.8079 | 50.44 | 2 | 63.6 | 2.4 | 40.7 | 6.6 |
| 4 3 1 | 1.8033 | 50.57 | 2 | 87.7 | 4.5 | 43.6 | 7.5 |
| −2 3 1 | 1.7954 | 50.81 | 2 | 59.6 | 2.1 | 40.2 | 6.3 |
| 2 3 5 | 1.7867 | 51.08 | 2 | 91.8 | 4.8 | 47.0 | 8.5 |
| 1 −2 4 | 1.7788 | 51.32 | 2 | 51.3 | 1.5 | 54.6 | 11.4 |
| 1 4 4 | 1.7661 | 51.72 | 2 | 60.2 | 2.0 | 38.7 | 5.7 |
| 4 0 2 | 1.7583 | 51.96 | 2 | 77.5 | 3.3 | 36.6 | 5.0 |
| 3 −2 1 | 1.7529 | 52.14 | 2 | 75.9 | 3.2 | 39.6 | 5.9 |
| 0 1 −5 | 1.7453 | 52.38 | 2 | 70.9 | 2.7 | 34.9 | 4.5 |
| 3 2 5 | 1.7448 | 52.40 | 2 | 22.9 | 0.3 | 42.3 | 6.6 |
| −1 4 1 | 1.7257 | 53.02 | 2 | 71.4 | 2.7 | 36.0 | 4.7 |
| −2 3 2 | 1.7186 | 53.26 | 2 | 89.2 | 4.2 | 49.3 | 8.8 |
| 3 1 5 | 1.7162 | 53.34 | 2 | 22.4 | 0.3 | 37.0 | 4.9 |
| 1 −4 0 | 1.7128 | 53.45 | 2 | 43.1 | 1.0 | 41.8 | 6.3 |
| 1 4 −2 | 1.6987 | 53.93 | 2 | 70.0 | 2.5 | 35.0 | 4.4 |
| 4 2 4 | 1.6939 | 54.10 | 2 | 120.6 | 7.3 | 76.2 | 20.5 |
| 0 4 −2 | 1.6601 | 55.29 | 2 | 84.8 | 3.4 | 50.7 | 8.8 |
| 4 1 4 | 1.6533 | 55.54 | 2 | 72.1 | 2.5 | 41.7 | 5.9 |
| −3 1 3 | 1.6527 | 55.56 | 2 | 49.5 | 1.2 | 38.8 | 5.1 |
| 2 2 −4 | 1.6457 | 55.82 | 2 | 13.9 | 0.1 | 41.0 | 5.7 |
| 2 −2 4 | 1.6256 | 56.57 | 2 | 69.3 | 2.2 | 38.9 | 5.0 |
| 3 0 5 | 1.6121 | 57.09 | 2 | 67.6 | 2.0 | 36.9 | 4.4 |
| 4 2 −2 | 1.5723 | 58.67 | 2 | 50.8 | 1.1 | 46.7 | 6.8 |
| 4 0 −2 | 1.5653 | 58.96 | 2 | 64.4 | 1.7 | 40.3 | 5.0 |
| 1 3 6 | 1.5463 | 59.76 | 2 | 85.5 | 2.9 | 44.5 | 6.0 |
| 3 0 −4 | 1.5330 | 60.33 | 2 | 10.9 | 0.0 | 46.6 | 6.5 |
| 0 5 0 | 1.5285 | 60.52 | 2 | 87.6 | 3.0 | 45.1 | 6.0 |
| 5 2 0 | 1.4879 | 62.36 | 2 | 6.1 | 0.0 | 40.9 | 4.7 |
| 4 1 −3 | 1.4546 | 63.95 | 2 | 15.2 | 0.1 | 46.4 | 5.9 |
| 2 4 6 | 1.4509 | 64.14 | 2 | 72.4 | 1.8 | 53.4 | 7.8 |
| −2 2 5 | 1.4463 | 64.36 | 2 | 10.4 | 0.0 | 52.5 | 7.5 |
| 3 −2 4 | 1.4421 | 64.57 | 2 | 100.8 | 3.4 | 71.0 | 13.6 |
| 3 0 6 | 1.4230 | 65.55 | 2 | 72.3 | 1.7 | 51.7 | 7.0 |
| 3 4 6 | 1.4192 | 65.74 | 2 | 77.1 | 1.9 | 46.4 | 5.7 |
| 5 2 −1 | 1.4136 | 66.04 | 2 | 63.4 | 1.3 | 48.7 | 6.2 |
| 2 −4 2 | 1.3926 | 67.17 | 2 | 38.9 | 0.5 | 48.2 | 5.9 |
| −3 2 4 | 1.3856 | 67.55 | 2 | 72.4 | 1.6 | 62.2 | 9.8 |
| 1 6 1 | 1.3616 | 68.91 | 2 | 13.3 | 0.1 | 43.6 | 4.7 |
| 3 6 3 | 1.3583 | 69.10 | 2 | 10.1 | 0.0 | 64.4 | 10.2 |

## Limits

As a test, six supercells were drawn from the harmonic phonons' own distribution of displacements, with zero-point motion. This is the rms force that the harmonic constants miss in them, as a share of the whole, at the first of 100, 300 and 600 K where it passes 40%. The test's supercell is smaller than the phonons', and has harmonic constants of its own. A large share need not shift an element's mean frequency much.

| T (K) | All atoms of S81 | B | F | Na | Sb |
| --- | --- | --- | --- | --- | --- |
| 300 | 51% | 34% | 60% | 49% | 43% |

Texture, absorption, anomalous scattering and diffuse scattering are left out. Neutrons are strongly absorbed by natural B, and that absorption is left out. With the force constants interpolated between the supercell's own wave vectors, S81 has imaginary modes down to 0.08i THz, which are left out of any sum that meets them. At q = (−2/13, −2/13, −1/13) in the conventional cell's reciprocal axes, interpolation gives 0.08i THz, and a supercell that holds that wave vector gives 0.40 THz. So that mode is an artefact of the interpolation. In S81 51% of the rms force at 300 K isn't harmonic, so its values at that temperature and above are rough. No separate long-range electric term is added to the phonons, so the splitting of longitudinal from transverse optical modes is missing at Γ and rough near it.
